# The search for the structures of ZnCr2CuI2Br8

The nominal charges in ZnCr2CuI2Br8 are Zn +2, Cr +3, Cu +2, I -1 and Br -1. A search relaxed 37140 starts, in cells of up to 56 atoms, and found 3967 distinct states, numbered from the lowest. These energies come from a learned interatomic potential, not from DFT, and are for static structures at zero pressure. They are in meV per atom above the lowest state. A structure is given by its space group, its conventional cell in Å and degrees, and one atom of each site, with its Wyckoff position and fractional coordinates. Wave vectors and meshes refer to the primitive cell that was calculated, which isn't always the one printed. An atom's neighbours are those within 1.2 times the distance of its nearest, with each distance scaled by the two atoms' covalent radii, and any within the sum of those radii.

## The course of the search

Of the states, 29 lie within 5 meV/atom of the lowest, 871 within 10, 2350 within 25, 2569 within 50 and 3332 within 100. After the first search, 3 more lineages each began from starts of their own, and then all were merged. Before the merger the first search ended at +4.0 meV/atom, and the others at +5.1, +5.4 and +4.5. No start reached the lowest state directly: it came from changing or reordering another, so a lower state may well exist. Within 50 meV/atom of it, starts reached 2540 states, 2025 of them only once and 98 twice. By the Chao1 estimate about 20700 more in that range were missed.

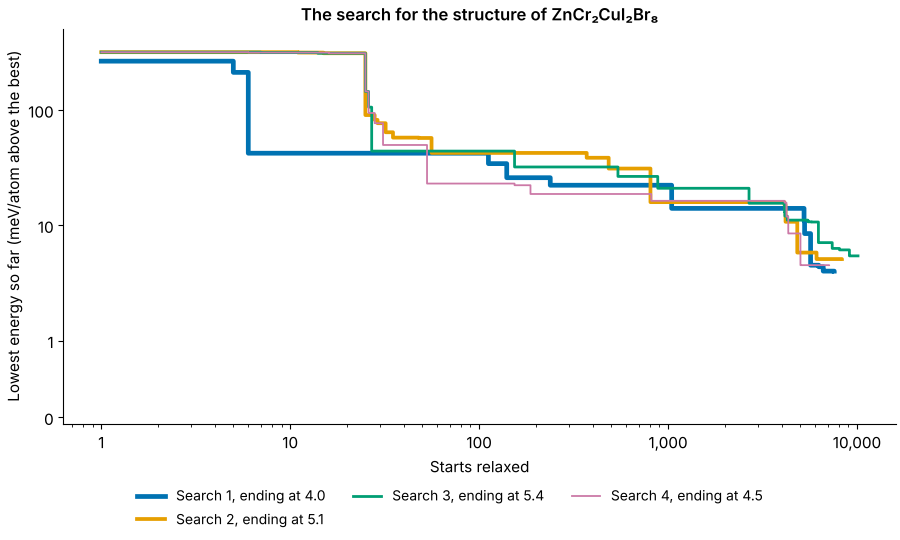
The lowest energy against the number of starts in 4 independent searches, which ended at 4.0, 5.1, 5.4 and 4.5 meV/atom above the lowest state. They were then merged, and 3,960 more starts, not shown, found nothing lower. The energy axis is linear up to 1 meV/atom and logarithmic above.

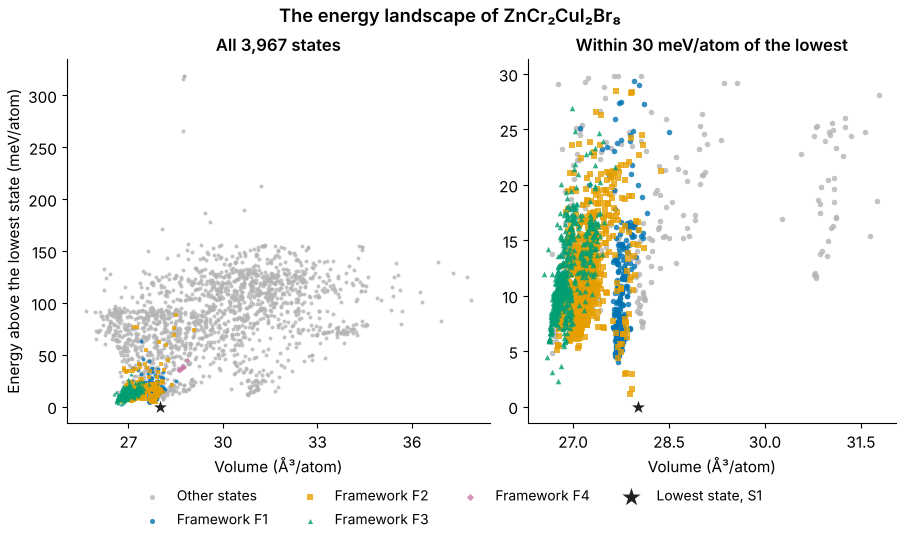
The energy and volume of the 3,967 states that the search relaxed fully, of which 2,386 lie within 30 meV/atom of the lowest. The lowest, S1, has space group P-1 and 28.02 Å³/atom. Only the lower starts were followed to the end, so high states are under-counted. A framework's colour marks any state that loosely matches its geometry, in a cell of any size.

## The low-lying structures

S1, with 28 atoms in the cell that was calculated:
P-1; a 7.529, b 9.932, c 11.583, α 65.4, β 85.4, γ 86.4
Zn 2i 0.251 0.893 0.326
Cr 2i 0.909 0.608 0.089
Cr 1f 0.500 0.000 0.500
Cr 1a 0.000 0.000 0.000
Cu 2i 0.386 0.607 0.601
I 2i 0.898 0.546 0.338
I 2i 0.400 0.537 0.845
Br 2i 0.906 0.626 0.867
Br 2i 0.653 0.754 0.547
Br 2i 0.504 0.946 0.734
Br 2i 0.200 0.887 0.543
Br 2i 0.269 0.151 0.961
Br 2i 0.360 0.644 0.376
Br 2i 0.181 0.764 0.049
Br 2i 0.974 0.960 0.230
Zn has 4 Br at 2.37–2.49 Å; Cr has 6 I/Br at 2.50–2.69 Å; Cu has 4 I/Br at 2.44–2.62 Å.
Volume 28.02 Å³/atom. Energy 0.0 meV/atom.
By those neighbours, no two Zn share an anion; the Cr polyhedra share edges with one another and form isolated groups and chains; no two Cu share an anion. All the bonds between cations and anions together form a three-dimensional network.

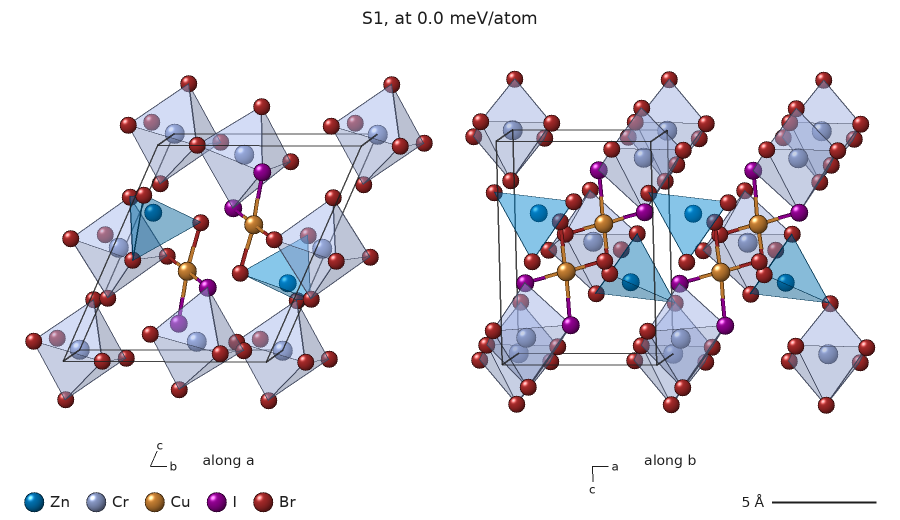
S1, at 0.0 meV/atom, seen along a (left) and along b (right), with its conventional cell outlined. Polyhedra are drawn round Zn and Cr.

S2, with 28 atoms in the cell that was calculated:
P1; a 7.480, b 9.992, c 11.557, α 65.2, β 85.0, γ 87.0
Zn 0.732 0.400 0.204
Zn 0.229 0.179 0.859
Cr 0.982 0.292 0.528
Cr 0.890 0.899 0.618
Cr 0.477 0.295 0.030
Cr 0.074 0.685 0.437
Cu 0.357 0.887 0.139
Cu 0.590 0.685 0.930
I 0.386 0.828 0.379
I 0.577 0.755 0.686
I 0.653 0.036 0.077
I 0.881 0.833 0.868
Br 0.329 0.930 0.913
Br 0.164 0.058 0.576
Br 0.954 0.251 0.760
Br 0.712 0.137 0.569
Br 0.618 0.644 0.157
Br 0.781 0.410 0.984
Br 0.010 0.336 0.297
Br 0.800 0.525 0.481
Br 0.890 0.917 0.396
Br 0.483 0.238 0.265
Br 0.178 0.173 0.077
Br 0.087 0.743 0.205
Br 0.072 0.666 0.660
Br 0.253 0.446 0.488
Br 0.473 0.347 0.796
Br 0.320 0.537 0.985
Zn has 4 Br at 2.36–2.49 Å; Cr has 6 I/Br at 2.48–2.70 Å; Cu has 4 I/Br at 2.42–2.62 Å.
Volume 27.89 Å³/atom. Energy +1.2 meV/atom.
By those neighbours, no two Zn share an anion; the Cr polyhedra share edges with one another and form isolated groups and chains; no two Cu share an anion. All the bonds between cations and anions together form a three-dimensional network.

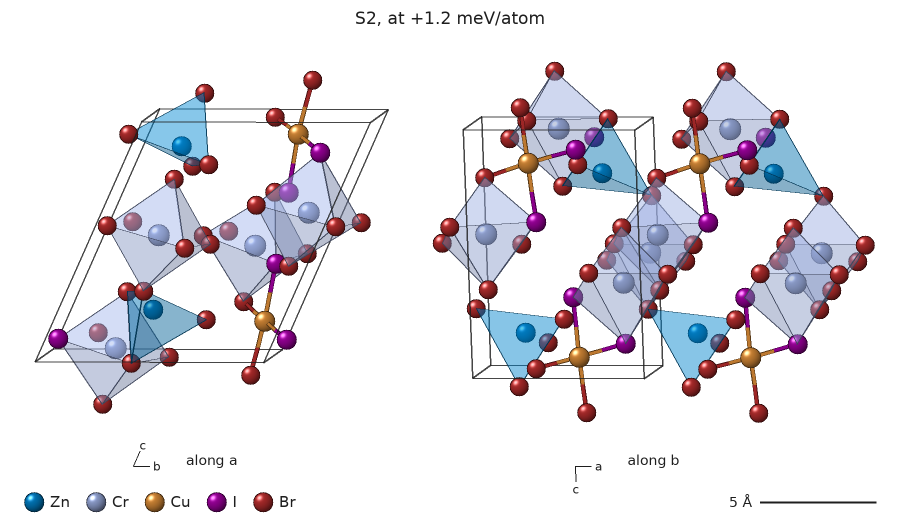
S2, at +1.2 meV/atom, seen along a (left) and along b (right), with its conventional cell outlined. Polyhedra are drawn round Zn and Cr.

S3, with 28 atoms in the cell that was calculated:
P1; a 7.495, b 9.981, c 11.532, α 65.5, β 85.1, γ 87.1
Zn 0.729 0.178 0.359
Zn 0.230 0.399 0.704
Cr 0.392 0.900 0.117
Cr 0.980 0.282 0.534
Cr 0.578 0.686 0.936
Cr 0.484 0.293 0.028
Cu 0.862 0.890 0.638
Cu 0.096 0.688 0.429
I 0.384 0.839 0.367
I 0.802 0.539 0.486
I 0.890 0.827 0.879
I 0.081 0.753 0.186
Br 0.393 0.917 0.894
Br 0.133 0.038 0.579
Br 0.987 0.232 0.767
Br 0.677 0.165 0.580
Br 0.595 0.743 0.704
Br 0.574 0.668 0.159
Br 0.754 0.447 0.988
Br 0.978 0.338 0.298
Br 0.835 0.931 0.411
Br 0.665 0.060 0.075
Br 0.455 0.253 0.260
Br 0.214 0.138 0.069
Br 0.126 0.646 0.656
Br 0.279 0.403 0.487
Br 0.509 0.334 0.798
Br 0.304 0.526 0.980
Zn has 4 Br at 2.37–2.49 Å; Cr has 6 I/Br at 2.48–2.70 Å; Cu has 4 or 5 I/Br at 2.42–2.86 Å (uncounted ones from 2.94).
Volume 27.92 Å³/atom. Energy +1.6 meV/atom.
By those neighbours, no two Zn share an anion; the Cr polyhedra share edges with one another and form isolated groups and chains; no two Cu share an anion. All the bonds between cations and anions together form a three-dimensional network.

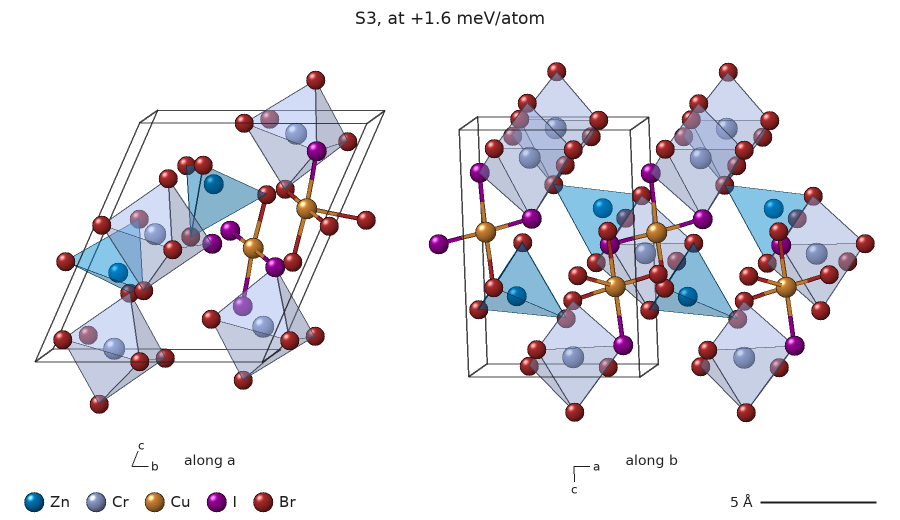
S3, at +1.6 meV/atom, seen along a (left) and along b (right), with its conventional cell outlined. Polyhedra are drawn round Zn and Cr.

S4, with 42 atoms in the cell that was calculated:
P1; a 9.737, b 11.710, c 11.716, α 107.5, β 98.1, γ 112.7
Zn 0.336 0.213 0.762
Zn 0.984 0.113 0.907
Zn 0.020 0.912 0.112
Cr 0.671 0.980 0.039
Cr 0.334 0.037 0.970
Cr 0.992 0.295 0.707
Cr 0.660 0.358 0.637
Cr 0.334 0.639 0.372
Cr 0.008 0.712 0.306
Cu 0.681 0.778 0.240
Cu 0.658 0.573 0.437
Cu 0.335 0.427 0.573
I 0.489 0.736 0.037
I 0.530 0.877 0.372
I 0.842 0.604 0.640
I 0.805 0.472 0.299
I 0.148 0.397 0.373
I 0.194 0.535 0.711
Br 0.499 0.262 0.970
Br 0.466 0.316 0.446
Br 0.527 0.683 0.565
Br 0.483 0.133 0.631
Br 0.472 0.930 0.847
Br 0.530 0.084 0.163
Br 0.198 0.143 0.101
Br 0.807 0.875 0.907
Br 0.819 0.070 0.704
Br 0.823 0.673 0.109
Br 0.866 0.024 0.230
Br 0.848 0.204 0.043
Br 0.802 0.255 0.513
Br 0.858 0.408 0.830
Br 0.522 0.461 0.767
Br 0.128 0.186 0.581
Br 0.183 0.938 0.309
Br 0.144 0.991 0.774
Br 0.177 0.339 0.905
Br 0.150 0.815 0.968
Br 0.137 0.594 0.180
Br 0.201 0.753 0.497
Br 0.871 0.819 0.430
Br 0.466 0.527 0.245
Zn has 6 Br at 2.46–2.89 Å; Cr has 6 I/Br at 2.49–2.72 Å; Cu has 5 or 6 I/Br at 2.48–2.90 Å (uncounted ones from 2.90).
Volume 26.77 Å³/atom. Energy +2.3 meV/atom.
By those neighbours, the Zn polyhedra share edges with one another and form isolated groups; the Cr polyhedra share edges with one another and form isolated groups; the Cu polyhedra share corners with one another and form isolated groups. All the bonds between cations and anions together form sheets.

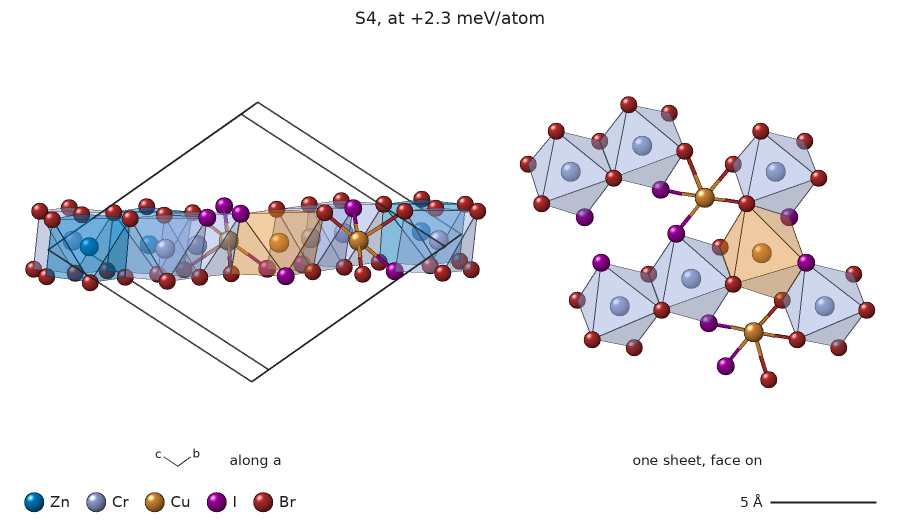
S4, at +2.3 meV/atom, seen along a (left) and as one sheet, face on (right), with its conventional cell outlined. Polyhedra are drawn round Zn, Cr and Cu where four to nine neighbours enclose it.

S5, with 28 atoms in the cell that was calculated:
P1; a 7.432, b 10.037, c 11.556, α 65.6, β 85.0, γ 88.1
Zn 0.725 0.170 0.364
Zn 0.237 0.407 0.700
Cr 0.391 0.895 0.124
Cr 0.981 0.284 0.534
Cr 0.579 0.688 0.939
Cr 0.481 0.284 0.034
Cu 0.866 0.892 0.639
Cu 0.105 0.693 0.423
I 0.807 0.540 0.489
I 0.896 0.832 0.878
I 0.074 0.750 0.185
I 0.274 0.524 0.985
Br 0.398 0.917 0.899
Br 0.136 0.044 0.577
Br 0.378 0.838 0.354
Br 0.990 0.237 0.766
Br 0.675 0.164 0.583
Br 0.596 0.743 0.708
Br 0.572 0.666 0.163
Br 0.748 0.449 0.992
Br 0.974 0.337 0.301
Br 0.833 0.927 0.415
Br 0.668 0.056 0.079
Br 0.451 0.242 0.265
Br 0.210 0.127 0.074
Br 0.142 0.655 0.646
Br 0.284 0.409 0.483
Br 0.510 0.330 0.801
Zn has 4 Br at 2.37–2.50 Å; Cr has 6 I/Br at 2.48–2.73 Å; Cu has 4 or 5 I/Br at 2.41–2.89 Å (uncounted ones from 2.95).
Volume 27.92 Å³/atom. Energy +2.9 meV/atom.
By those neighbours, no two Zn share an anion; the Cr polyhedra share edges with one another and form isolated groups and chains; no two Cu share an anion. All the bonds between cations and anions together form a three-dimensional network.

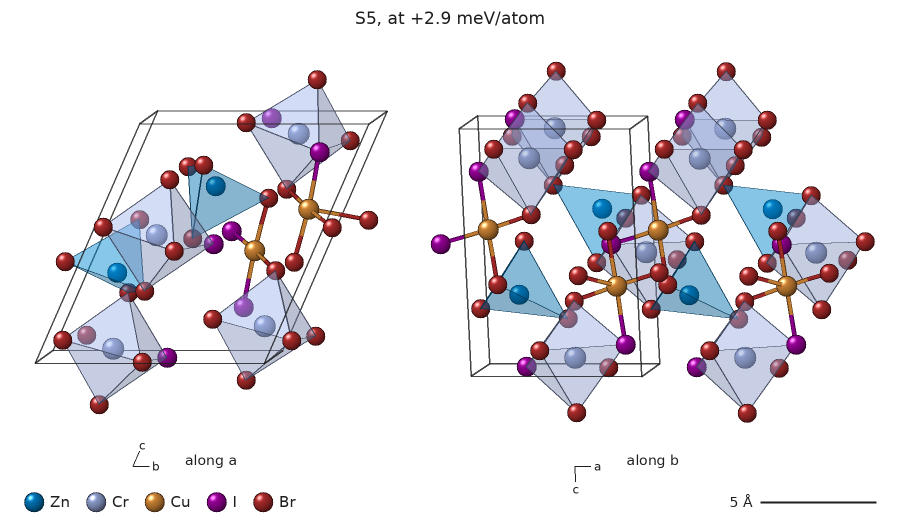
S5, at +2.9 meV/atom, seen along a (left) and along b (right), with its conventional cell outlined. Polyhedra are drawn round Zn and Cr.

S6, with 28 atoms in the cell that was calculated:
P1; a 7.428, b 10.017, c 11.555, α 65.5, β 84.5, γ 87.2
Zn 0.726 0.175 0.362
Zn 0.232 0.405 0.700
Cr 0.384 0.895 0.123
Cr 0.981 0.284 0.534
Cr 0.579 0.689 0.936
Cr 0.481 0.284 0.031
Cu 0.864 0.893 0.636
Cu 0.102 0.693 0.424
I 0.784 0.441 0.985
I 0.805 0.541 0.490
I 0.891 0.835 0.876
I 0.070 0.749 0.185
Br 0.388 0.916 0.899
Br 0.136 0.042 0.575
Br 0.373 0.838 0.353
Br 0.989 0.234 0.766
Br 0.675 0.166 0.581
Br 0.594 0.746 0.705
Br 0.569 0.665 0.161
Br 0.976 0.339 0.300
Br 0.832 0.929 0.412
Br 0.661 0.052 0.078
Br 0.452 0.244 0.262
Br 0.204 0.131 0.074
Br 0.139 0.654 0.648
Br 0.283 0.407 0.483
Br 0.507 0.328 0.800
Br 0.308 0.522 0.982
Zn has 4 Br at 2.37–2.50 Å; Cr has 6 I/Br at 2.48–2.73 Å; Cu has 4 or 5 I/Br at 2.41–2.87 Å (uncounted ones from 2.94).
Volume 27.82 Å³/atom. Energy +2.9 meV/atom.
By those neighbours, no two Zn share an anion; the Cr polyhedra share edges with one another and form isolated groups and chains; no two Cu share an anion. All the bonds between cations and anions together form a three-dimensional network.

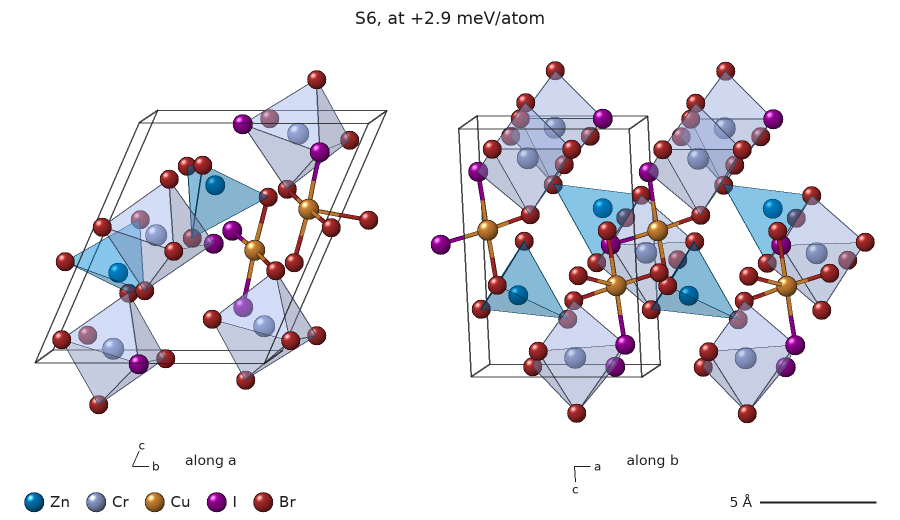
S6, at +2.9 meV/atom, seen along a (left) and along b (right), with its conventional cell outlined. Polyhedra are drawn round Zn and Cr.

S7, with 28 atoms in the cell that was calculated:
P1; a 7.429, b 10.015, c 11.560, α 65.5, β 84.5, γ 87.2
Zn 0.729 0.175 0.362
Zn 0.235 0.406 0.701
Cr 0.379 0.895 0.124
Cr 0.981 0.295 0.530
Cr 0.575 0.688 0.938
Cr 0.480 0.285 0.032
Cu 0.857 0.888 0.638
Cu 0.096 0.688 0.426
I 0.157 0.038 0.574
I 0.782 0.442 0.986
I 0.886 0.837 0.876
I 0.065 0.750 0.186
Br 0.385 0.916 0.901
Br 0.364 0.836 0.356
Br 0.987 0.240 0.764
Br 0.679 0.173 0.579
Br 0.586 0.744 0.708
Br 0.566 0.666 0.163
Br 0.974 0.344 0.299
Br 0.826 0.537 0.489
Br 0.823 0.926 0.415
Br 0.658 0.051 0.080
Br 0.454 0.245 0.263
Br 0.202 0.132 0.075
Br 0.131 0.651 0.650
Br 0.286 0.414 0.481
Br 0.508 0.329 0.800
Br 0.305 0.521 0.985
Zn has 4 Br at 2.37–2.50 Å; Cr has 6 I/Br at 2.48–2.73 Å; Cu has 4 or 5 I/Br at 2.41–2.88 Å (uncounted ones from 2.92).
Volume 27.83 Å³/atom. Energy +3.0 meV/atom.
By those neighbours, no two Zn share an anion; the Cr polyhedra share edges with one another and form isolated groups and chains; no two Cu share an anion. All the bonds between cations and anions together form a three-dimensional network.

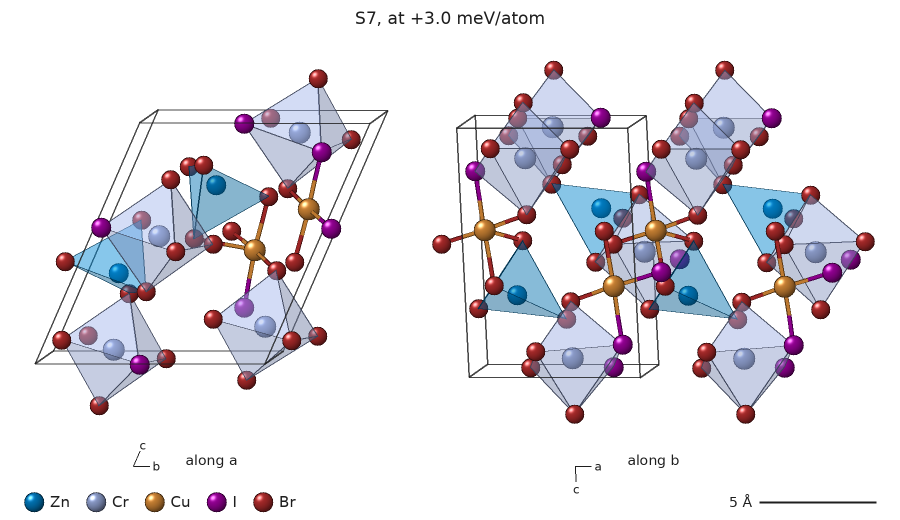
S7, at +3.0 meV/atom, seen along a (left) and along b (right), with its conventional cell outlined. Polyhedra are drawn round Zn and Cr.

S8, with 42 atoms in the cell that was calculated:
P1; a 9.721, b 11.665, c 11.745, α 107.9, β 97.8, γ 112.7
Zn 0.351 0.242 0.779
Zn 0.010 0.903 0.105
Zn 0.312 0.427 0.561
Cr 0.666 0.972 0.038
Cr 0.334 0.036 0.971
Cr 0.003 0.308 0.703
Cr 0.663 0.364 0.638
Cr 0.327 0.631 0.370
Cr 0.006 0.708 0.304
Cu 0.679 0.776 0.240
Cu 0.654 0.563 0.435
Cu 0.006 0.103 0.905
I 0.481 0.730 0.040
I 0.527 0.872 0.378
I 0.818 0.065 0.703
I 0.846 0.607 0.637
I 0.807 0.467 0.299
I 0.859 0.211 0.037
Br 0.505 0.264 0.978
Br 0.467 0.316 0.446
Br 0.512 0.669 0.566
Br 0.480 0.142 0.638
Br 0.469 0.924 0.846
Br 0.527 0.081 0.163
Br 0.195 0.141 0.100
Br 0.798 0.859 0.910
Br 0.817 0.666 0.109
Br 0.862 0.022 0.231
Br 0.802 0.257 0.512
Br 0.866 0.418 0.829
Br 0.531 0.472 0.771
Br 0.135 0.198 0.571
Br 0.152 0.404 0.365
Br 0.177 0.934 0.303
Br 0.150 0.000 0.776
Br 0.196 0.352 0.895
Br 0.148 0.812 0.963
Br 0.187 0.530 0.705
Br 0.139 0.593 0.179
Br 0.197 0.750 0.495
Br 0.869 0.817 0.429
Br 0.464 0.522 0.246
Zn has 6 Br at 2.47–2.79 Å; Cr has 6 I/Br at 2.49–2.72 Å; Cu has 5 or 6 I/Br at 2.47–2.84 Å (uncounted ones from 2.92).
Volume 26.67 Å³/atom. Energy +3.1 meV/atom.
By those neighbours, the Zn polyhedra share edges with one another and form isolated groups; the Cr polyhedra share edges with one another and form isolated groups; no two Cu share an anion. All the bonds between cations and anions together form sheets.

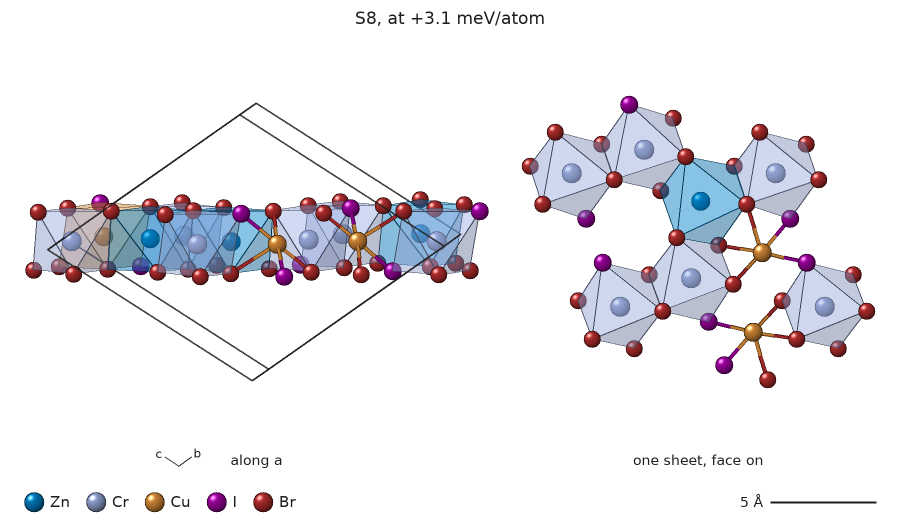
S8, at +3.1 meV/atom, seen along a (left) and as one sheet, face on (right), with its conventional cell outlined. Polyhedra are drawn round Zn, Cr and Cu where four to nine neighbours enclose it.

S9, with 42 atoms in the cell that was calculated:
P1; a 9.715, b 11.737, c 11.745, α 107.6, β 112.8, γ 97.9
Zn 0.662 0.236 0.786
Zn 0.012 0.093 0.885
Zn 0.979 0.889 0.087
Cr 0.329 0.961 0.020
Cr 0.666 0.029 0.963
Cr 0.003 0.294 0.704
Cr 0.338 0.363 0.642
Cr 0.670 0.630 0.361
Cr 0.994 0.698 0.289
Cu 0.323 0.764 0.225
Cu 0.337 0.561 0.428
Cu 0.669 0.423 0.574
I 0.513 0.966 0.265
I 0.465 0.417 0.305
I 0.472 0.631 0.124
I 0.150 0.361 0.399
I 0.196 0.704 0.529
I 0.853 0.624 0.601
Br 0.499 0.030 0.739
Br 0.534 0.551 0.682
Br 0.516 0.368 0.867
Br 0.528 0.153 0.070
Br 0.470 0.837 0.916
Br 0.801 0.898 0.856
Br 0.190 0.092 0.123
Br 0.178 0.295 0.926
Br 0.180 0.894 0.328
Br 0.135 0.770 0.976
Br 0.150 0.956 0.796
Br 0.197 0.486 0.746
Br 0.138 0.171 0.590
Br 0.477 0.231 0.540
Br 0.871 0.420 0.817
Br 0.818 0.693 0.063
Br 0.855 0.225 0.008
Br 0.819 0.096 0.660
Br 0.850 0.033 0.184
Br 0.812 0.293 0.486
Br 0.866 0.823 0.408
Br 0.804 0.506 0.247
Br 0.132 0.574 0.182
Br 0.533 0.751 0.472
Zn has 6 Br at 2.47–2.86 Å; Cr has 6 I/Br at 2.49–2.72 Å; Cu has 6 I/Br at 2.46–2.98 Å.
Volume 26.81 Å³/atom. Energy +3.7 meV/atom.
By those neighbours, the Zn polyhedra share edges with one another and form isolated groups; the Cr polyhedra share edges with one another and form isolated groups; the Cu polyhedra share edges with one another and form isolated groups. All the bonds between cations and anions together form sheets.

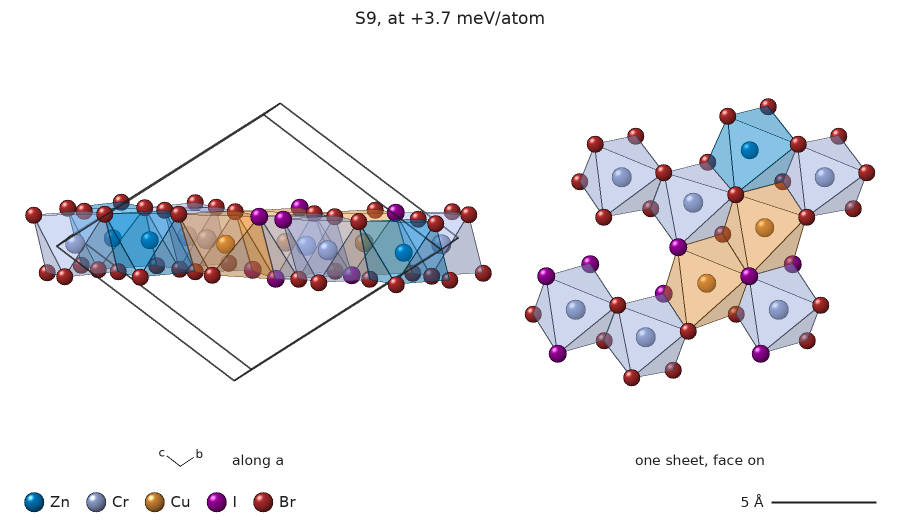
S9, at +3.7 meV/atom, seen along a (left) and as one sheet, face on (right), with its conventional cell outlined. Polyhedra are drawn round Zn, Cr and Cu.

S10, with 14 atoms in the cell that was calculated:
P1; a 6.533, b 7.304, c 8.893, α 76.7, β 73.3, γ 75.6
Zn 0.572 0.110 0.167
Cr 0.636 0.542 0.219
Cr 0.840 0.827 0.825
Cu 0.454 0.732 0.604
I 0.151 0.531 0.727
I 0.164 0.020 0.709
Br 0.891 0.235 0.158
Br 0.561 0.623 0.946
Br 0.744 0.908 0.562
Br 0.712 0.465 0.487
Br 0.328 0.366 0.307
Br 0.578 0.131 0.892
Br 0.928 0.737 0.097
Br 0.373 0.845 0.296
Zn has 4 Br at 2.40–2.47 Å; Cr has 6 I/Br at 2.48–2.69 Å; Cu has 5 I/Br at 2.44–2.84 Å.
Volume 27.71 Å³/atom. Energy +4.0 meV/atom.
By those neighbours, no two Zn share an anion; the Cr polyhedra share edges with one another and form isolated groups; no two Cu share an anion. All the bonds between cations and anions together form a three-dimensional network.

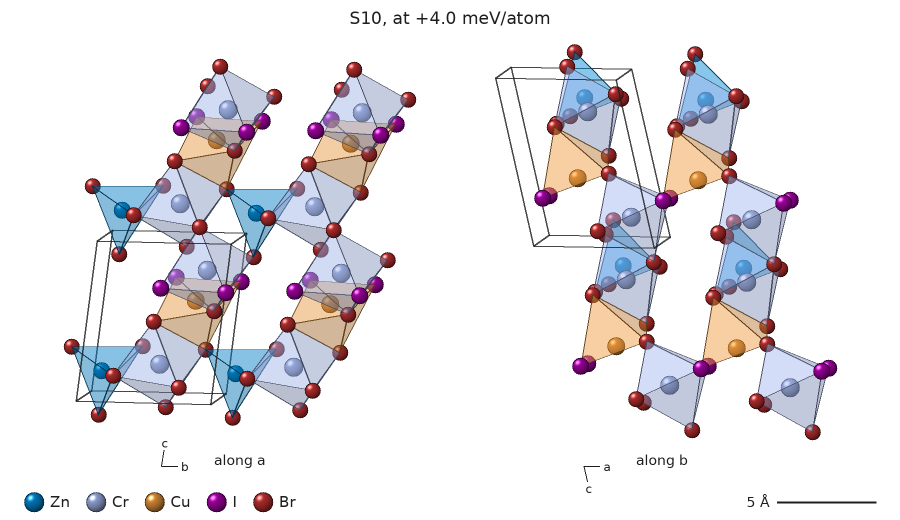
S10, at +4.0 meV/atom, seen along a (left) and along b (right), with its conventional cell outlined. Polyhedra are drawn round Zn, Cr and Cu.

S11, with 14 atoms in the cell that was calculated:
P1; a 6.602, b 7.221, c 9.476, α 106.3, β 97.3, γ 112.1
Zn 0.623 0.671 0.658
Cr 0.547 0.200 0.712
Cr 0.339 0.794 0.326
Cu 0.750 0.597 0.106
I 0.483 0.780 0.071
I 0.085 0.974 0.234
Br 0.446 0.239 0.959
Br 0.997 0.450 0.196
Br 0.807 0.047 0.798
Br 0.874 0.564 0.807
Br 0.575 0.604 0.387
Br 0.229 0.835 0.578
Br 0.293 0.367 0.649
Br 0.657 0.154 0.464
Zn has 4 Br at 2.39–2.51 Å; Cr has 6 I/Br at 2.48–2.70 Å; Cu has 4 I/Br at 2.44–2.62 Å.
Volume 27.70 Å³/atom. Energy +4.4 meV/atom.
By those neighbours, no two Zn share an anion; the Cr polyhedra share edges with one another and form isolated groups; no two Cu share an anion. All the bonds between cations and anions together form a three-dimensional network.

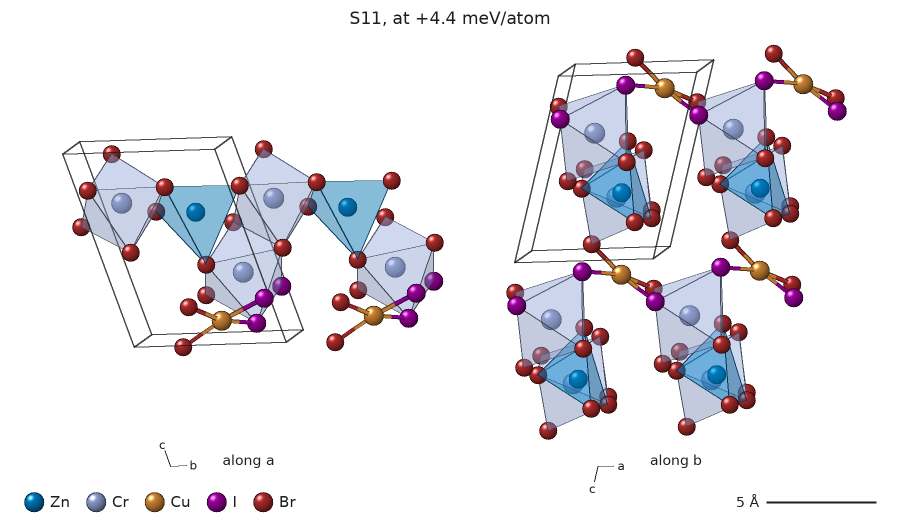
S11, at +4.4 meV/atom, seen along a (left) and along b (right), with its conventional cell outlined. Polyhedra are drawn round Zn and Cr.

S12, with 28 atoms in the cell that was calculated:
P1; a 8.510, b 8.966, c 10.874, α 109.3, β 97.0, γ 91.4
Zn 0.231 0.834 0.340
Zn 0.730 0.834 0.840
Cr 0.048 0.782 0.590
Cr 0.010 0.176 0.838
Cr 0.544 0.785 0.088
Cr 0.503 0.176 0.333
Cu 0.862 0.396 0.592
Cu 0.348 0.384 0.089
I 0.807 0.275 0.338
I 0.634 0.501 0.089
I 0.311 0.269 0.835
I 0.573 0.294 0.593
Br 0.329 0.843 0.565
Br 0.968 0.052 0.594
Br 0.923 0.436 0.827
Br 0.124 0.516 0.589
Br 0.982 0.693 0.346
Br 0.220 0.105 0.352
Br 0.097 0.905 0.836
Br 0.765 0.703 0.608
Br 0.075 0.287 0.080
Br 0.827 0.846 0.065
Br 0.463 0.055 0.089
Br 0.405 0.434 0.325
Br 0.479 0.695 0.844
Br 0.726 0.107 0.855
Br 0.594 0.908 0.334
Br 0.264 0.700 0.107
Zn has 4 Br at 2.40–2.47 Å; Cr has 6 I/Br at 2.47–2.70 Å; Cu has 5 I/Br at 2.44–2.89 Å.
Volume 27.69 Å³/atom. Energy +4.5 meV/atom.
By those neighbours, no two Zn share an anion; the Cr polyhedra share edges with one another and form isolated groups; no two Cu share an anion. All the bonds between cations and anions together form a three-dimensional network.

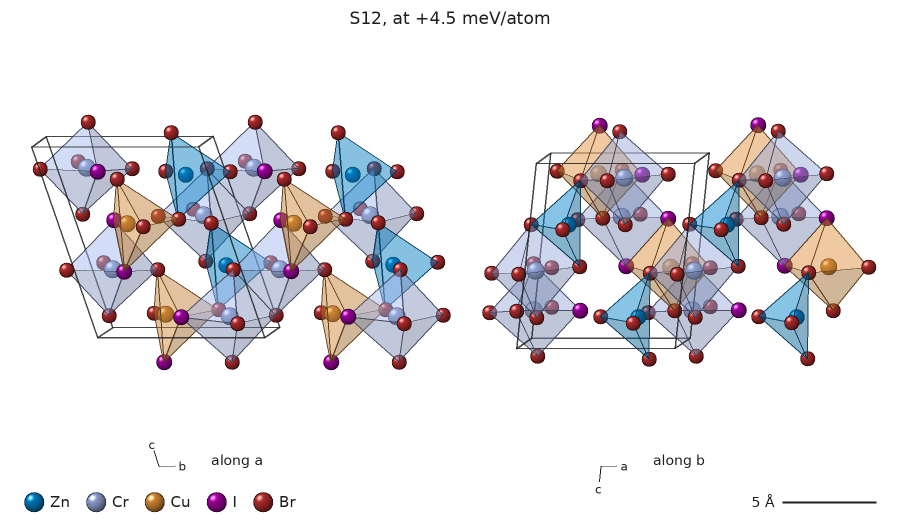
S12, at +4.5 meV/atom, seen along a (left) and along b (right), with its conventional cell outlined. Polyhedra are drawn round Zn, Cr and Cu.

S13, with 14 atoms in the cell that was calculated:
P1; a 6.435, b 7.295, c 9.033, α 76.5, β 72.6, γ 76.5
Zn 0.573 0.107 0.162
Cr 0.638 0.543 0.212
Cr 0.848 0.829 0.821
Cu 0.442 0.738 0.614
I 0.725 0.455 0.495
I 0.143 0.523 0.728
Br 0.896 0.238 0.151
Br 0.557 0.628 0.945
Br 0.742 0.914 0.565
Br 0.327 0.359 0.303
Br 0.580 0.129 0.892
Br 0.936 0.741 0.088
Br 0.375 0.839 0.299
Br 0.161 0.005 0.708
Zn has 4 Br at 2.39–2.46 Å; Cr has 6 I/Br at 2.47–2.69 Å; Cu has 4 I/Br at 2.44–2.62 Å.
Volume 27.67 Å³/atom. Energy +4.5 meV/atom.
By those neighbours, no two Zn share an anion; the Cr polyhedra share edges with one another and form isolated groups; no two Cu share an anion. All the bonds between cations and anions together form a three-dimensional network.

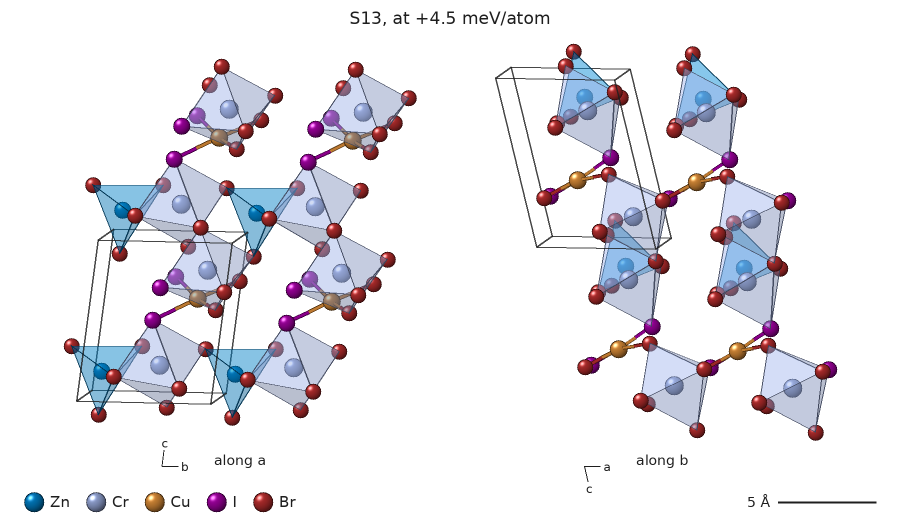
S13, at +4.5 meV/atom, seen along a (left) and along b (right), with its conventional cell outlined. Polyhedra are drawn round Zn and Cr.

S14, with 28 atoms in the cell that was calculated:
P1; a 6.481, b 7.300, c 17.189, α 98.7, β 94.1, γ 103.9
Zn 0.845 0.113 0.418
Zn 0.349 0.104 0.919
Cr 0.261 0.540 0.894
Cr 0.251 0.827 0.090
Cr 0.753 0.545 0.392
Cr 0.741 0.829 0.589
Cu 0.253 0.737 0.692
Cu 0.745 0.733 0.200
I 0.029 0.453 0.752
I 0.492 0.522 0.636
I 0.982 0.021 0.148
I 0.990 0.531 0.139
Br 0.528 0.238 0.422
Br 0.966 0.628 0.527
Br 0.474 0.911 0.221
Br 0.522 0.358 0.848
Br 0.479 0.129 0.055
Br 0.027 0.738 0.955
Br 0.978 0.846 0.353
Br 0.033 0.234 0.925
Br 0.475 0.623 0.029
Br 0.980 0.912 0.717
Br 0.545 0.468 0.259
Br 0.021 0.367 0.348
Br 0.973 0.130 0.554
Br 0.519 0.741 0.454
Br 0.480 0.839 0.852
Br 0.488 0.004 0.646
Zn has 4 Br at 2.39–2.47 Å; Cr has 6 I/Br at 2.48–2.69 Å; Cu has 4 or 5 I/Br at 2.44–2.83 Å (uncounted ones from 2.91).
Volume 27.69 Å³/atom. Energy +4.5 meV/atom.
By those neighbours, no two Zn share an anion; the Cr polyhedra share edges with one another and form isolated groups; no two Cu share an anion. All the bonds between cations and anions together form a three-dimensional network.

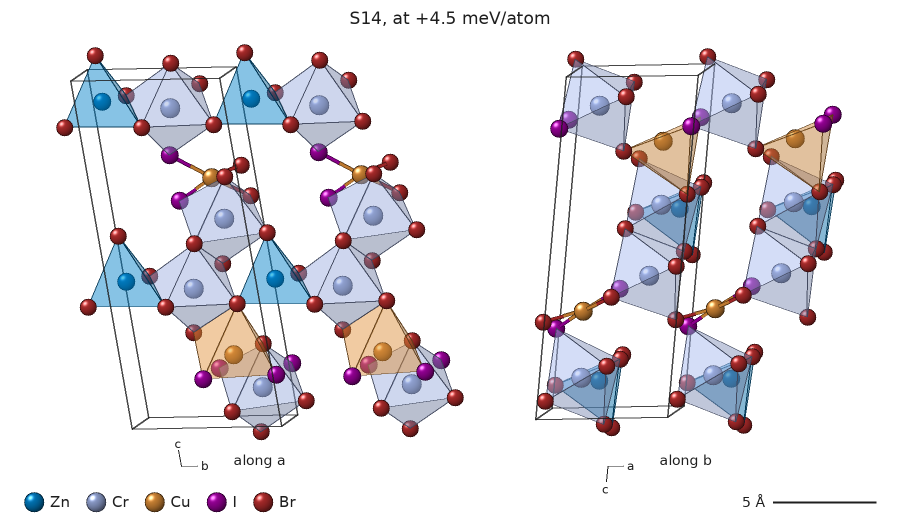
S14, at +4.5 meV/atom, seen along a (left) and along b (right), with its conventional cell outlined. Polyhedra are drawn round Zn, Cr and Cu where four to nine neighbours enclose it.

S15, with 14 atoms in the cell that was calculated:
P1; a 6.633, b 7.136, c 9.562, α 110.6, β 90.9, γ 116.1
Zn 0.802 0.111 0.107
Cr 0.598 0.704 0.696
Cr 0.399 0.305 0.298
Cu 0.202 0.912 0.903
I 0.168 0.515 0.748
I 0.032 0.901 0.651
Br 0.792 0.476 0.241
Br 0.365 0.920 0.149
Br 0.647 0.093 0.843
Br 0.996 0.113 0.335
Br 0.549 0.314 0.543
Br 0.452 0.696 0.448
Br 0.234 0.297 0.057
Br 0.743 0.705 0.939
Zn has 6 Br at 2.50–2.71 Å; Cr has 6 I/Br at 2.50–2.71 Å; Cu has 6 I/Br at 2.53–2.83 Å.
Volume 26.60 Å³/atom. Energy +4.5 meV/atom.
By those neighbours, no two Zn share an anion; the Cr polyhedra share edges with one another and form isolated groups; no two Cu share an anion. All the bonds between cations and anions together form sheets.

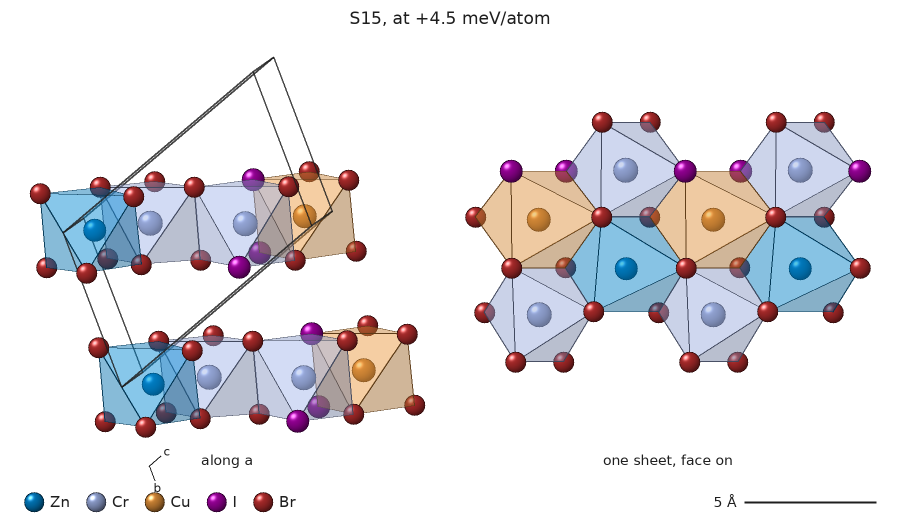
S15, at +4.5 meV/atom, seen along a (left) and as one sheet, face on (right), with its conventional cell outlined. Polyhedra are drawn round Zn, Cr and Cu.

S16, with 28 atoms in the cell that was calculated:
P1; a 8.498, b 8.987, c 10.861, α 109.3, β 97.2, γ 91.8
Zn 0.234 0.834 0.336
Zn 0.738 0.838 0.840
Cr 0.053 0.790 0.590
Cr 0.017 0.182 0.840
Cr 0.547 0.785 0.086
Cr 0.503 0.176 0.330
Cu 0.857 0.389 0.594
Cu 0.346 0.381 0.084
I 0.141 0.505 0.588
I 0.807 0.276 0.339
I 0.632 0.499 0.082
I 0.564 0.292 0.593
Br 0.334 0.853 0.563
Br 0.975 0.062 0.595
Br 0.923 0.439 0.831
Br 0.983 0.698 0.345
Br 0.217 0.101 0.340
Br 0.104 0.912 0.837
Br 0.772 0.704 0.608
Br 0.072 0.289 0.083
Br 0.831 0.848 0.066
Br 0.468 0.055 0.086
Br 0.410 0.433 0.320
Br 0.486 0.697 0.842
Br 0.298 0.274 0.845
Br 0.731 0.108 0.852
Br 0.595 0.909 0.332
Br 0.266 0.698 0.103
Zn has 4 Br at 2.39–2.47 Å; Cr has 6 I/Br at 2.47–2.69 Å; Cu has 4 or 5 I/Br at 2.42–2.89 Å (uncounted ones from 2.90).
Volume 27.66 Å³/atom. Energy +4.5 meV/atom.
By those neighbours, no two Zn share an anion; the Cr polyhedra share edges with one another and form isolated groups; no two Cu share an anion. All the bonds between cations and anions together form a three-dimensional network.

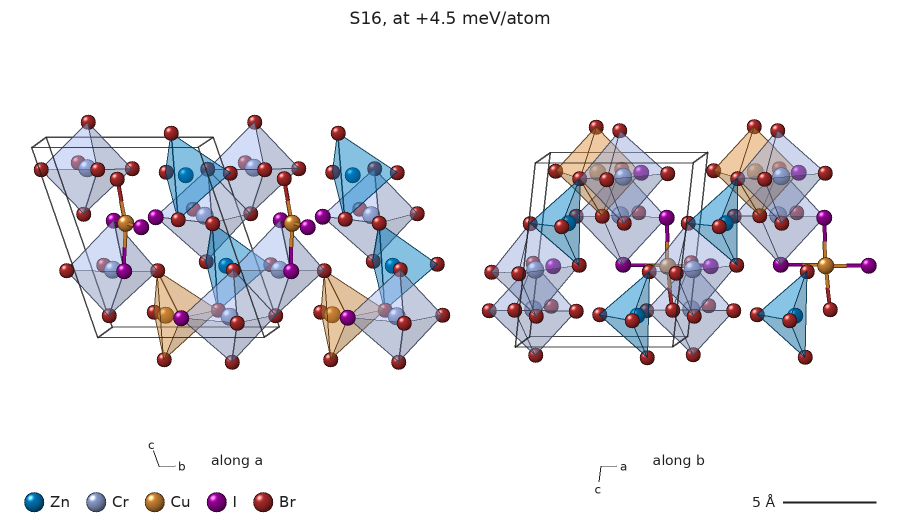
S16, at +4.5 meV/atom, seen along a (left) and along b (right), with its conventional cell outlined. Polyhedra are drawn round Zn, Cr and Cu where four to nine neighbours enclose it.

S17, with 42 atoms in the cell that was calculated:
P1; a 7.303, b 8.941, c 18.929, α 99.9, β 98.0, γ 103.3
Zn 0.121 0.645 0.811
Zn 0.108 0.311 0.476
Zn 0.107 0.972 0.142
Cr 0.552 0.570 0.789
Cr 0.838 0.895 0.721
Cr 0.541 0.240 0.453
Cr 0.822 0.560 0.381
Cr 0.543 0.899 0.122
Cr 0.830 0.227 0.055
Cu 0.741 0.245 0.850
Cu 0.739 0.903 0.515
Cu 0.730 0.575 0.185
I 0.537 0.223 0.951
I 0.026 0.237 0.947
I 0.447 0.926 0.425
I 0.540 0.890 0.618
I 0.031 0.903 0.611
I 0.515 0.554 0.283
Br 0.245 0.546 0.704
Br 0.633 0.866 0.815
Br 0.918 0.188 0.752
Br 0.476 0.278 0.764
Br 0.374 0.585 0.893
Br 0.141 0.915 0.808
Br 0.749 0.595 0.691
Br 0.853 0.579 0.877
Br 0.233 0.214 0.368
Br 0.626 0.537 0.478
Br 0.907 0.853 0.414
Br 0.366 0.259 0.558
Br 0.126 0.579 0.469
Br 0.733 0.260 0.354
Br 0.841 0.243 0.540
Br 0.238 0.875 0.036
Br 0.621 0.196 0.148
Br 0.912 0.520 0.089
Br 0.471 0.608 0.097
Br 0.359 0.910 0.224
Br 0.129 0.245 0.144
Br 0.742 0.927 0.025
Br 0.843 0.908 0.210
Br 0.993 0.564 0.277
Zn has 4 Br at 2.39–2.48 Å; Cr has 6 I/Br at 2.47–2.69 Å; Cu has 4 or 5 I/Br at 2.44–2.85 Å (uncounted ones from 2.90).
Volume 27.72 Å³/atom. Energy +4.5 meV/atom.
By those neighbours, no two Zn share an anion; the Cr polyhedra share edges with one another and form isolated groups; no two Cu share an anion. All the bonds between cations and anions together form a three-dimensional network.

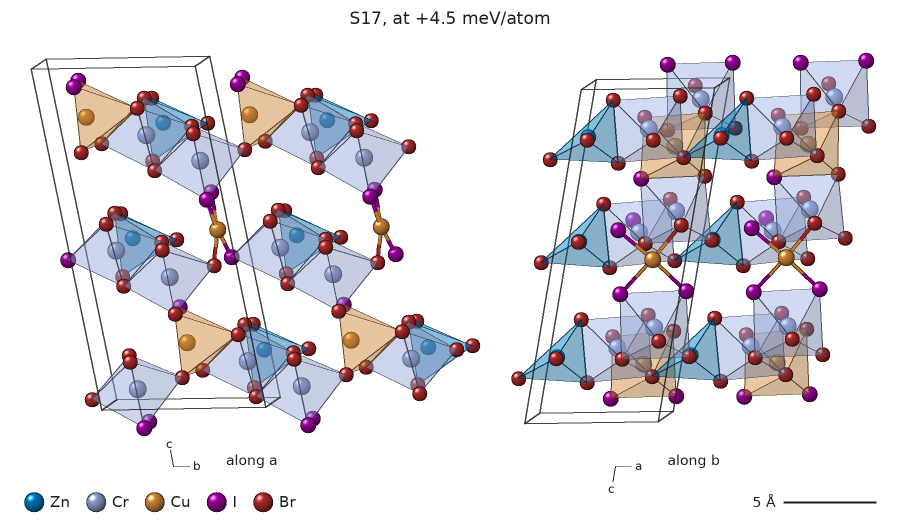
S17, at +4.5 meV/atom, seen along a (left) and along b (right), with its conventional cell outlined. Polyhedra are drawn round Zn, Cr and Cu where four to nine neighbours enclose it.

S18, with 56 atoms in the cell that was calculated:
P1; a 10.877, b 12.144, c 12.603, α 86.6, β 81.0, γ 70.6
Zn 0.335 0.470 0.705
Zn 0.840 0.214 0.954
Zn 0.337 0.967 0.202
Zn 0.836 0.717 0.451
Cr 0.588 0.582 0.635
Cr 0.840 0.903 0.922
Cr 0.086 0.336 0.885
Cr 0.329 0.660 0.168
Cr 0.590 0.083 0.135
Cr 0.835 0.404 0.421
Cr 0.083 0.836 0.383
Cr 0.333 0.164 0.671
Cu 0.592 0.371 0.236
Cu 0.082 0.638 0.988
Cu 0.595 0.879 0.740
Cu 0.077 0.138 0.483
I 0.588 0.678 0.822
I 0.338 0.457 0.271
I 0.078 0.436 0.071
I 0.591 0.569 0.142
I 0.340 0.961 0.773
I 0.331 0.072 0.482
I 0.077 0.937 0.569
I 0.595 0.075 0.643
Br 0.562 0.409 0.745
Br 0.591 0.487 0.461
Br 0.826 0.318 0.248
Br 0.345 0.162 0.147
Br 0.343 0.839 0.062
Br 0.834 0.494 0.599
Br 0.607 0.265 0.034
Br 0.083 0.821 0.897
Br 0.065 0.162 0.995
Br 0.085 0.739 0.210
Br 0.318 0.578 0.994
Br 0.842 0.411 0.897
Br 0.844 0.717 0.018
Br 0.847 0.584 0.315
Br 0.332 0.253 0.850
Br 0.102 0.521 0.789
Br 0.565 0.908 0.241
Br 0.595 0.986 0.962
Br 0.831 0.820 0.748
Br 0.590 0.177 0.304
Br 0.343 0.664 0.648
Br 0.343 0.343 0.563
Br 0.837 0.996 0.099
Br 0.607 0.766 0.539
Br 0.078 0.322 0.395
Br 0.061 0.663 0.494
Br 0.089 0.240 0.710
Br 0.839 0.914 0.394
Br 0.838 0.218 0.517
Br 0.853 0.082 0.815
Br 0.329 0.750 0.347
Br 0.102 0.019 0.284
Zn has 4 Br at 2.39–2.48 Å; Cr has 6 I/Br at 2.47–2.70 Å; Cu has 4 or 5 I/Br at 2.43–2.90 Å (uncounted ones from 2.91).
Volume 27.70 Å³/atom. Energy +4.7 meV/atom.

S19, with 56 atoms in the cell that was calculated:
P1; a 8.925, b 13.016, c 14.467, α 101.7, β 95.9, γ 106.8
Zn 0.166 0.686 0.944
Zn 0.166 0.437 0.443
Zn 0.163 0.185 0.944
Zn 0.167 0.936 0.443
Cr 0.219 0.546 0.728
Cr 0.826 0.374 0.585
Cr 0.217 0.295 0.227
Cr 0.822 0.117 0.087
Cr 0.213 0.044 0.728
Cr 0.823 0.871 0.585
Cr 0.220 0.797 0.226
Cr 0.825 0.624 0.084
Cu 0.603 0.589 0.633
Cu 0.603 0.339 0.133
Cu 0.611 0.090 0.631
Cu 0.607 0.844 0.131
I 0.725 0.792 0.734
I 0.725 0.543 0.232
I 0.706 0.661 0.488
I 0.498 0.023 0.775
I 0.727 0.292 0.733
I 0.707 0.412 0.988
I 0.728 0.043 0.238
I 0.709 0.164 0.487
Br 0.156 0.494 0.881
Br 0.948 0.565 0.688
Br 0.562 0.400 0.545
Br 0.484 0.525 0.765
Br 0.309 0.744 0.818
Br 0.893 0.681 0.933
Br 0.095 0.351 0.629
Br 0.296 0.602 0.577
Br 0.712 0.919 0.000
Br 0.158 0.246 0.382
Br 0.944 0.310 0.186
Br 0.561 0.147 0.048
Br 0.485 0.279 0.267
Br 0.302 0.494 0.314
Br 0.893 0.430 0.433
Br 0.095 0.098 0.131
Br 0.294 0.350 0.076
Br 0.151 0.992 0.881
Br 0.942 0.064 0.686
Br 0.562 0.899 0.541
Br 0.301 0.244 0.816
Br 0.889 0.174 0.935
Br 0.093 0.849 0.630
Br 0.297 0.100 0.578
Br 0.160 0.745 0.380
Br 0.948 0.815 0.187
Br 0.565 0.654 0.042
Br 0.487 0.777 0.262
Br 0.308 0.995 0.316
Br 0.893 0.927 0.433
Br 0.095 0.601 0.128
Br 0.298 0.853 0.075
Zn has 4 Br at 2.40–2.48 Å; Cr has 6 I/Br at 2.48–2.70 Å; Cu has 5 I/Br at 2.44–2.88 Å.
Volume 27.71 Å³/atom. Energy +4.7 meV/atom.

S20, with 28 atoms in the cell that was calculated:
P1; a 7.302, b 8.965, c 12.963, α 72.9, β 76.2, γ 76.7
Zn 0.106 0.165 0.288
Zn 0.107 0.170 0.788
Cr 0.539 0.214 0.322
Cr 0.820 0.822 0.429
Cr 0.542 0.223 0.819
Cr 0.830 0.829 0.919
Cu 0.736 0.613 0.228
Cu 0.729 0.610 0.724
I 0.445 0.499 0.364
I 0.535 0.730 0.074
I 0.027 0.710 0.082
I 0.514 0.730 0.577
Br 0.232 0.154 0.450
Br 0.624 0.942 0.284
Br 0.905 0.563 0.379
Br 0.363 0.301 0.165
Br 0.123 0.891 0.297
Br 0.732 0.093 0.471
Br 0.838 0.298 0.191
Br 0.237 0.161 0.948
Br 0.620 0.954 0.779
Br 0.911 0.570 0.869
Br 0.471 0.488 0.857
Br 0.358 0.314 0.666
Br 0.129 0.900 0.785
Br 0.742 0.098 0.965
Br 0.842 0.303 0.686
Br 0.992 0.713 0.585
Zn has 4 Br at 2.39–2.48 Å; Cr has 6 I/Br at 2.47–2.69 Å; Cu has 4 or 5 I/Br at 2.44–2.84 Å (uncounted ones from 2.90).
Volume 27.71 Å³/atom. Energy +4.7 meV/atom.

S21, with 28 atoms in the cell that was calculated:
P1; a 7.306, b 8.976, c 12.941, α 72.7, β 75.8, γ 76.8
Zn 0.099 0.162 0.293
Zn 0.099 0.173 0.785
Cr 0.535 0.210 0.324
Cr 0.821 0.818 0.431
Cr 0.535 0.221 0.817
Cr 0.826 0.830 0.917
Cu 0.734 0.612 0.228
Cu 0.735 0.623 0.716
I 0.443 0.497 0.366
I 0.533 0.728 0.075
I 0.024 0.710 0.080
I 0.448 0.506 0.860
Br 0.229 0.147 0.454
Br 0.618 0.938 0.288
Br 0.904 0.561 0.379
Br 0.358 0.297 0.168
Br 0.117 0.892 0.293
Br 0.731 0.089 0.473
Br 0.835 0.296 0.193
Br 0.229 0.157 0.947
Br 0.615 0.950 0.778
Br 0.909 0.572 0.865
Br 0.354 0.314 0.664
Br 0.544 0.728 0.574
Br 0.122 0.905 0.779
Br 0.735 0.096 0.964
Br 0.834 0.307 0.685
Br 0.009 0.714 0.579
Zn has 4 Br at 2.40–2.47 Å; Cr has 6 I/Br at 2.46–2.69 Å; Cu has 4 or 5 I/Br at 2.42–2.88 Å (uncounted ones from 2.90).
Volume 27.66 Å³/atom. Energy +4.8 meV/atom.

S22, with 56 atoms in the cell that was calculated:
P1; a 7.301, b 13.356, c 17.164, α 109.9, β 97.2, γ 94.3
Zn 0.326 0.937 0.225
Zn 0.577 0.688 0.473
Zn 0.824 0.443 0.726
Zn 0.081 0.191 0.975
Cr 0.802 0.945 0.265
Cr 0.448 0.207 0.620
Cr 0.053 0.697 0.514
Cr 0.699 0.949 0.874
Cr 0.301 0.451 0.766
Cr 0.945 0.695 0.122
Cr 0.557 0.200 0.016
Cr 0.195 0.450 0.369
Cu 0.150 0.199 0.414
Cu 0.406 0.943 0.668
Cu 0.649 0.698 0.919
Cu 0.904 0.453 0.166
I 0.881 0.068 0.429
I 0.917 0.328 0.395
I 0.127 0.816 0.678
I 0.184 0.078 0.648
I 0.670 0.066 0.644
I 0.376 0.568 0.930
I 0.418 0.831 0.903
I 0.630 0.324 0.178
Br 0.530 0.851 0.300
Br 0.228 0.337 0.611
Br 0.380 0.103 0.466
Br 0.588 0.068 0.232
Br 0.711 0.313 0.589
Br 0.011 0.809 0.278
Br 0.076 0.054 0.241
Br 0.392 0.316 0.389
Br 0.780 0.600 0.547
Br 0.489 0.083 0.862
Br 0.628 0.845 0.720
Br 0.841 0.820 0.482
Br 0.970 0.050 0.843
Br 0.263 0.560 0.525
Br 0.329 0.806 0.493
Br 0.029 0.352 0.797
Br 0.728 0.828 0.112
Br 0.874 0.596 0.967
Br 0.087 0.575 0.736
Br 0.207 0.802 0.091
Br 0.514 0.315 0.777
Br 0.575 0.561 0.744
Br 0.895 0.816 0.898
Br 0.286 0.106 0.051
Br 0.983 0.584 0.359
Br 0.124 0.350 0.214
Br 0.343 0.321 0.981
Br 0.695 0.578 0.147
Br 0.463 0.555 0.338
Br 0.767 0.064 0.030
Br 0.832 0.308 0.992
Br 0.155 0.567 0.143
Zn has 4 Br at 2.39–2.47 Å; Cr has 6 I/Br at 2.47–2.69 Å; Cu has 4 I/Br at 2.42–2.62 Å.
Volume 27.66 Å³/atom. Energy +4.8 meV/atom.

S23, with 56 atoms in the cell that was calculated:
P1; a 7.303, b 12.966, c 17.180, α 94.1, β 98.7, γ 103.9
Zn 0.888 0.825 0.076
Zn 0.890 0.577 0.581
Zn 0.891 0.331 0.079
Zn 0.895 0.074 0.582
Cr 0.457 0.872 0.102
Cr 0.168 0.624 0.411
Cr 0.454 0.620 0.607
Cr 0.172 0.878 0.906
Cr 0.456 0.376 0.106
Cr 0.174 0.125 0.410
Cr 0.461 0.119 0.605
Cr 0.175 0.382 0.909
Cu 0.261 0.877 0.302
Cu 0.267 0.624 0.801
Cu 0.266 0.378 0.299
Cu 0.267 0.124 0.806
I 0.549 0.987 0.245
I 0.464 0.754 0.361
I 0.971 0.757 0.351
I 0.481 0.506 0.862
I 0.469 0.256 0.361
I 0.979 0.260 0.352
I 0.551 0.236 0.747
I 0.480 0.002 0.860
Br 0.764 0.985 0.072
Br 0.374 0.514 0.472
Br 0.087 0.513 0.279
Br 0.634 0.739 0.147
Br 0.866 0.510 0.445
Br 0.262 0.990 0.041
Br 0.158 0.764 0.145
Br 0.759 0.734 0.576
Br 0.371 0.765 0.967
Br 0.089 0.760 0.777
Br 0.528 0.724 0.740
Br 0.640 0.987 0.651
Br 0.869 0.763 0.940
Br 0.255 0.736 0.545
Br 0.154 0.507 0.647
Br 0.004 0.509 0.851
Br 0.763 0.489 0.076
Br 0.379 0.013 0.470
Br 0.088 0.014 0.279
Br 0.530 0.479 0.239
Br 0.637 0.243 0.150
Br 0.874 0.010 0.446
Br 0.261 0.493 0.044
Br 0.156 0.263 0.145
Br 0.767 0.233 0.575
Br 0.375 0.269 0.971
Br 0.092 0.261 0.781
Br 0.638 0.490 0.652
Br 0.873 0.267 0.944
Br 0.265 0.237 0.545
Br 0.163 0.010 0.648
Br 0.999 0.007 0.851
Zn has 4 Br at 2.39–2.47 Å; Cr has 6 I/Br at 2.47–2.70 Å; Cu has 4 or 5 I/Br at 2.43–2.89 Å (uncounted ones from 2.90).
Volume 27.70 Å³/atom. Energy +4.8 meV/atom.

S24, with 56 atoms in the cell that was calculated:
P1; a 6.635, b 9.711, c 24.977, α 80.9, β 87.0, γ 70.0
Zn 0.798 0.615 0.498
Zn 0.422 0.518 0.248
Zn 0.397 0.418 0.998
Zn 0.822 0.716 0.749
Cr 0.003 0.204 0.498
Cr 0.202 0.806 0.498
Cr 0.627 0.107 0.249
Cr 0.826 0.709 0.249
Cr 0.602 0.006 0.998
Cr 0.802 0.608 0.998
Cr 0.026 0.306 0.749
Cr 0.226 0.908 0.749
Cu 0.400 0.410 0.499
Cu 0.024 0.314 0.249
Cu 0.999 0.212 0.998
Cu 0.423 0.514 0.748
I 0.260 0.985 0.059
I 0.342 0.233 0.438
I 0.284 0.085 0.309
I 0.964 0.136 0.189
I 0.661 0.183 0.559
I 0.941 0.034 0.938
I 0.682 0.286 0.809
I 0.363 0.336 0.688
Br 0.519 0.820 0.441
Br 0.079 0.490 0.307
Br 0.390 0.327 0.189
Br 0.495 0.575 0.056
Br 0.840 0.783 0.057
Br 0.962 0.028 0.439
Br 0.147 0.634 0.439
Br 0.642 0.178 0.058
Br 0.142 0.722 0.191
Br 0.054 0.389 0.057
Br 0.766 0.424 0.438
Br 0.518 0.675 0.305
Br 0.864 0.882 0.309
Br 0.589 0.931 0.190
Br 0.770 0.536 0.190
Br 0.669 0.278 0.309
Br 0.120 0.621 0.941
Br 0.477 0.689 0.808
Br 0.789 0.526 0.689
Br 0.896 0.772 0.555
Br 0.240 0.980 0.557
Br 0.566 0.830 0.938
Br 0.745 0.436 0.940
Br 0.044 0.376 0.558
Br 0.543 0.920 0.691
Br 0.455 0.588 0.556
Br 0.363 0.226 0.938
Br 0.918 0.875 0.806
Br 0.267 0.082 0.808
Br 0.990 0.130 0.690
Br 0.169 0.736 0.691
Br 0.067 0.477 0.809
Zn has 6 Br at 2.49–2.72 Å; Cr has 6 I/Br at 2.49–2.71 Å; Cu has 6 I/Br at 2.53–2.84 Å.
Volume 26.67 Å³/atom. Energy +4.8 meV/atom.
By those neighbours, no two Zn share an anion; the Cr polyhedra share edges with one another and form isolated groups; no two Cu share an anion. All the bonds between cations and anions together form sheets.

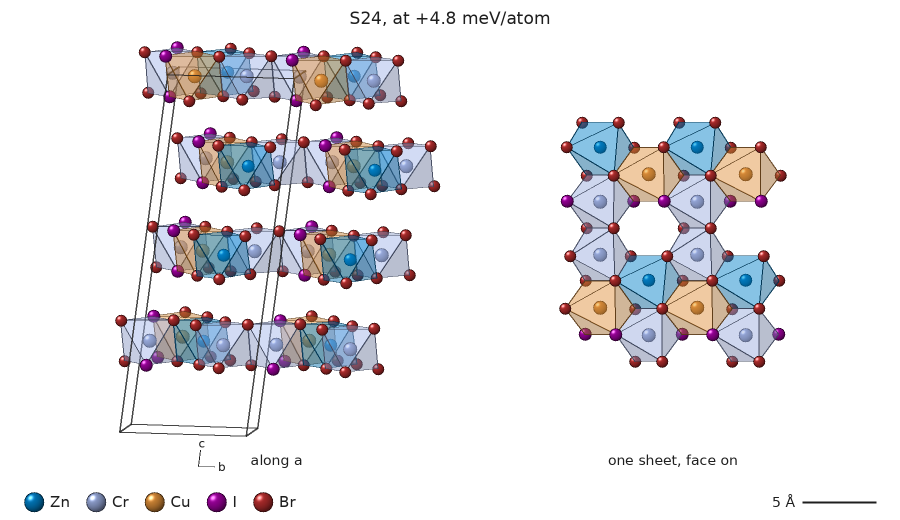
S24, at +4.8 meV/atom, seen along a (left) and as one sheet, face on (right), with its conventional cell outlined. Polyhedra are drawn round Zn, Cr and Cu.

S25, with 28 atoms in the cell that was calculated:
P1; a 6.481, b 7.303, c 17.186, α 98.8, β 94.1, γ 103.7
Zn 0.344 0.109 0.923
Zn 0.850 0.111 0.414
Cr 0.252 0.542 0.896
Cr 0.750 0.832 0.585
Cr 0.761 0.545 0.389
Cr 0.239 0.825 0.093
Cu 0.244 0.740 0.695
Cu 0.751 0.730 0.197
I 0.024 0.453 0.753
I 0.489 0.537 0.635
I 0.483 0.029 0.645
I 0.992 0.517 0.138
Br 0.026 0.236 0.926
Br 0.971 0.625 0.524
Br 0.971 0.914 0.716
Br 0.518 0.362 0.852
Br 0.980 0.132 0.550
Br 0.017 0.738 0.958
Br 0.470 0.841 0.854
Br 0.534 0.241 0.420
Br 0.467 0.627 0.031
Br 0.476 0.908 0.221
Br 0.552 0.469 0.257
Br 0.026 0.364 0.344
Br 0.466 0.129 0.059
Br 0.527 0.743 0.451
Br 0.986 0.844 0.350
Br 0.979 0.994 0.148
Zn has 4 Br at 2.39–2.46 Å; Cr has 6 I/Br at 2.48–2.69 Å; Cu has 4 or 5 I/Br at 2.43–2.85 Å (uncounted ones from 2.90).
Volume 27.72 Å³/atom. Energy +4.8 meV/atom.

S230, with 56 atoms in the cell that was calculated:
P1; a 7.774, b 14.459, c 14.869, α 103.9, β 90.4, γ 103.7
Zn 0.337 0.852 0.743
Zn 0.329 0.602 0.750
Zn 0.330 0.355 0.760
Zn 0.337 0.104 0.752
Cr 0.047 0.876 0.986
Cr 0.006 0.750 0.501
Cr 0.021 0.628 0.992
Cr 0.006 0.501 0.502
Cr 0.004 0.372 0.996
Cr 0.009 0.253 0.507
Cr 0.030 0.120 0.990
Cr 0.009 0.002 0.505
Cu 0.682 0.655 0.264
Cu 0.690 0.400 0.255
Cu 0.666 0.166 0.305
Cu 0.661 0.905 0.309
I 0.441 0.744 0.286
I 0.710 0.646 0.076
I 0.463 0.503 0.281
I 0.692 0.346 0.074
I 0.449 0.262 0.287
I 0.718 0.067 0.078
I 0.448 0.005 0.291
I 0.722 0.862 0.075
Br 0.529 0.741 0.714
Br 0.110 0.541 0.104
Br 0.922 0.955 0.879
Br 0.975 0.705 0.328
Br 0.040 0.798 0.677
Br 0.333 0.892 0.913
Br 0.234 0.653 0.495
Br 0.779 0.850 0.513
Br 0.526 0.494 0.721
Br 0.119 0.284 0.103
Br 0.916 0.711 0.881
Br 0.978 0.453 0.330
Br 0.035 0.549 0.679
Br 0.312 0.639 0.919
Br 0.236 0.405 0.499
Br 0.778 0.599 0.510
Br 0.528 0.248 0.721
Br 0.163 0.039 0.096
Br 0.884 0.460 0.892
Br 0.971 0.204 0.334
Br 0.039 0.300 0.684
Br 0.305 0.395 0.926
Br 0.237 0.155 0.499
Br 0.778 0.349 0.514
Br 0.531 0.995 0.714
Br 0.156 0.795 0.097
Br 0.892 0.202 0.890
Br 0.968 0.956 0.332
Br 0.042 0.049 0.681
Br 0.322 0.147 0.920
Br 0.235 0.903 0.496
Br 0.781 0.101 0.518
Zn has 4 Br at 2.38–2.46 Å; Cr has 6 I/Br at 2.46–2.85 Å; Cu has 3 or 4 I/Br at 2.32–2.77 Å; I–I contacts of 2.95–3.11 Å.
Volume 28.08 Å³/atom. Energy +7.2 meV/atom.
By those neighbours, the Zn polyhedra share corners with one another and form chains; the Cr polyhedra share edges with one another and form chains; the Cu polyhedra share corners with one another and form chains. All the bonds between cations and anions together form sheets.

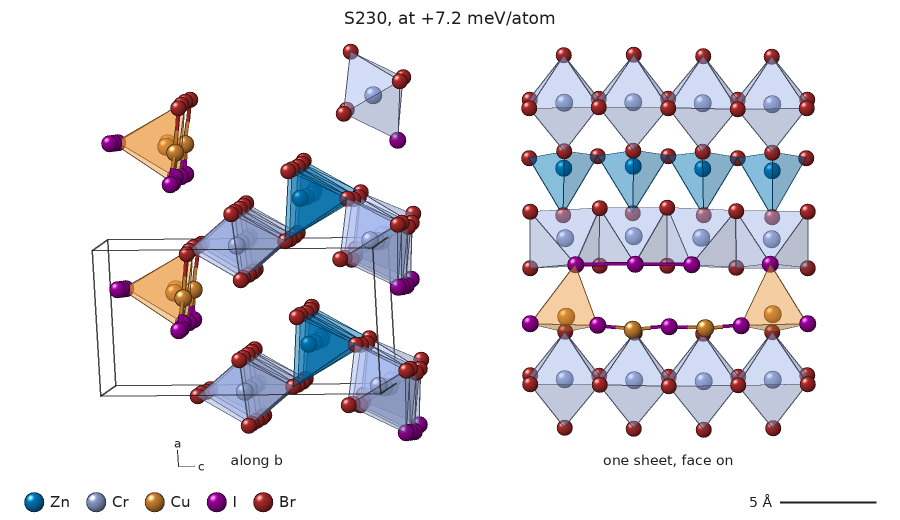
S230, at +7.2 meV/atom, seen along b (left) and as one sheet, face on (right), with its conventional cell outlined. Polyhedra are drawn round Zn, Cr and Cu where four to nine neighbours enclose it.

S313, with 56 atoms in the cell that was calculated:
P1; a 7.759, b 14.447, c 14.963, α 75.5, β 89.8, γ 75.9
Zn 0.668 0.848 0.254
Zn 0.669 0.595 0.264
Zn 0.674 0.346 0.255
Zn 0.675 0.099 0.245
Cr 0.979 0.864 0.017
Cr 0.993 0.743 0.499
Cr 0.962 0.619 0.023
Cr 0.003 0.491 0.505
Cr 0.988 0.373 0.014
Cr 0.999 0.243 0.502
Cr 0.003 0.118 0.009
Cr 0.991 0.992 0.499
Cu 0.325 0.678 0.693
Cu 0.349 0.407 0.729
Cu 0.338 0.148 0.756
Cu 0.217 0.032 0.687
I 0.551 0.765 0.720
I 0.284 0.607 0.932
I 0.558 0.520 0.720
I 0.297 0.394 0.925
I 0.563 0.247 0.723
I 0.318 0.092 0.933
I 0.539 0.974 0.727
I 0.288 0.811 0.930
Br 0.473 0.739 0.293
Br 0.850 0.542 0.912
Br 0.115 0.947 0.116
Br 0.024 0.693 0.671
Br 0.964 0.791 0.324
Br 0.684 0.892 0.087
Br 0.769 0.644 0.508
Br 0.223 0.840 0.488
Br 0.478 0.484 0.296
Br 0.894 0.289 0.902
Br 0.086 0.698 0.129
Br 0.046 0.443 0.676
Br 0.967 0.539 0.330
Br 0.674 0.636 0.096
Br 0.773 0.394 0.514
Br 0.228 0.591 0.491
Br 0.480 0.237 0.287
Br 0.889 0.030 0.904
Br 0.094 0.453 0.126
Br 0.039 0.196 0.677
Br 0.969 0.291 0.328
Br 0.695 0.384 0.089
Br 0.769 0.146 0.511
Br 0.230 0.338 0.494
Br 0.475 0.992 0.284
Br 0.846 0.784 0.914
Br 0.122 0.204 0.113
Br 0.024 0.934 0.670
Br 0.966 0.043 0.323
Br 0.701 0.140 0.080
Br 0.762 0.897 0.503
Br 0.226 0.089 0.491
Zn has 4 Br at 2.38–2.45 Å; Cr has 6 I/Br at 2.47–2.83 Å; Cu has 3 or 4 I/Br at 2.31–2.93 Å (uncounted ones from 2.84); I–I contacts of 2.96–3.08 Å.
Volume 28.08 Å³/atom. Energy +7.6 meV/atom.
By those neighbours, the Zn polyhedra share corners with one another and form chains; the Cr polyhedra share edges with one another and form chains; the Cu polyhedra share corners and edges with one another and form isolated groups. All the bonds between cations and anions together form sheets.

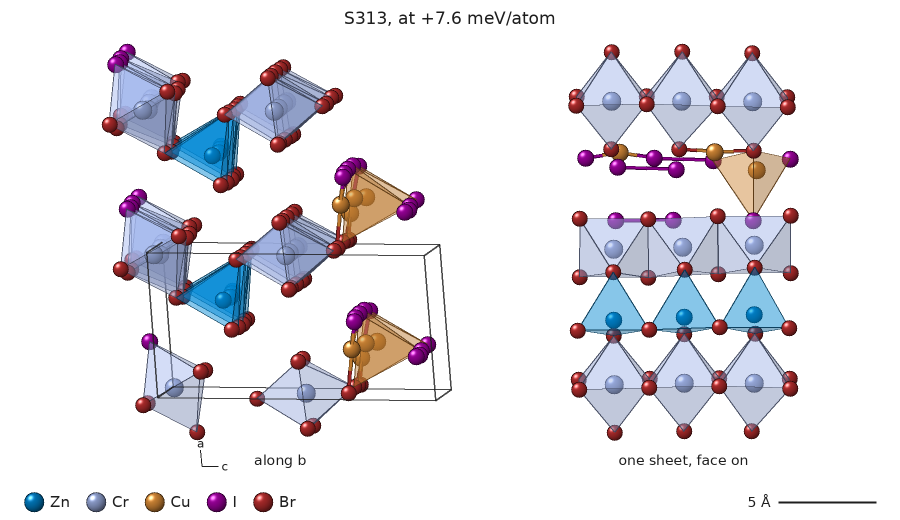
S313, at +7.6 meV/atom, seen along b (left) and as one sheet, face on (right), with its conventional cell outlined. Polyhedra are drawn round Zn, Cr and Cu where four to nine neighbours enclose it.

The lowest state's formation energy from the elements is -0.791 eV per atom. It lies at +56.9 meV/atom against the lowest mixture of the competing phases that were tried. At 0 K in this potential, ZnCr2CuI2Br8 is unstable against decomposition into CrBr3, Cu5I6, ZnBr2 and I2. In this potential, at 100 and 200 K ZnCr2CuI2Br8 is unstable, and would split into CrBr3, Cu5I6, I2 and ZnBr2; at 300 K it is unstable, and would split into CrBr3, CuI, I2 and ZnBr2; at 450, 600 and 750 K it is unstable, and would split into CrBr3, CuI, ZnBr2 and I2 gas; at 900 K it is unstable, and would split into CrBr3, CuI, I2 gas and ZnBr2 gas.
